# Growing a film: the amorphous limit and substrates: Zn3Ga8Co, polymorph F2

Zn3Ga8Co is treated as an alloy, with no charges.

Five copies of S1, of 96 atoms each, were melted in the learned potential at 1600 K, which is superheated and no melting point, and held there for 8 ps. Each liquid was relaxed as it stood, and also cooled from 1200 to 320 K at 27.5 K/ps and then relaxed.

To melt it, the crystal was expanded and heated in steps. The slowest element's mean square displacement in each step, as the median of the five, and then in each held liquid over its second half:
```
1200 K  3.09 Å²
1600 K  9.63 Å²
in the liquids: 14.1 7.0 9.2 13.6 13.6 Å²
```

Energies in meV/atom at 0 K. Strongest Bragg peak (S1 has 0.91; above 0.5 not counted as a glass).
```
melt  quench   E - E(S1)  V/V(S1)  Bragg peak
   1  at once      +62.5     1.04        0.26
   2  at once      +64.7     1.04        0.14
   3  at once      +66.2     1.05        0.17
   4  at once      +61.9     1.03        0.19
   5  at once      +58.8     1.03        0.14
   1  cooled       +56.4     1.04        0.16
   2  cooled       +53.2     1.03        0.12
   3  cooled       +62.8     1.03        0.17
   4  cooled       +62.5     1.03        0.14
   5  cooled       +54.5     1.03        0.14
at once: 5 glasses, lowest +58.8, mean +62.8, standard deviation 2.8
cooled: 5 glasses, lowest +53.2, mean +57.9, standard deviation 4.5
```

The samples are small and were cooled in picoseconds, so a real amorphous film would lie lower, and the limit is an upper bound. The standard deviation is between melts, and leaves out the error of the potential. Only lattices were compared, with nothing calculated of the interface or of reactions at it. Matches in large cells often arise by chance.

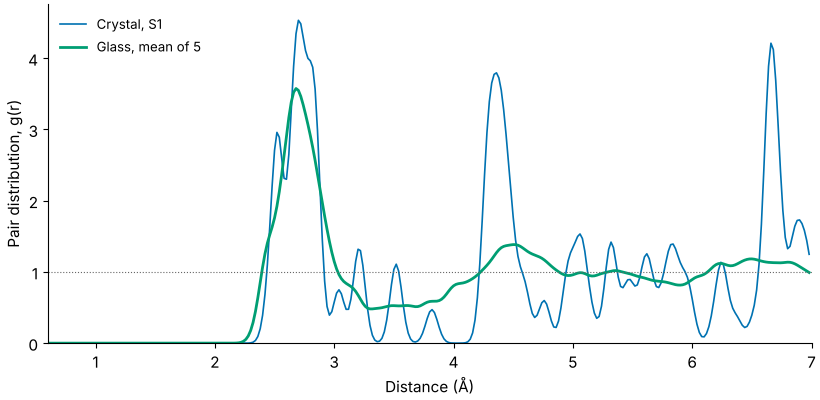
The pair distribution of all atoms in S1 and in the cooled glasses, broadened by 0.05 Å.

Each close polymorph's matches follow. Planes are indexed in the conventional cell on the first line, and a positive strain stretches the film.

```
F2: P-1, a b c 6.089 6.439 11.692, angles 77.5 89.8 61.7, from DFT, at this ordering's positions with shared sites taken as one
substrate  face        film plane  cells, film:substrate  area (Å²)  film's strains (%)
LiF        (0 0 1)     (1 1 0)                       1:9       71.2  -0.83 -2.32
MgO        (0 0 1)     (0 1 1)                       1:8       70.1  +1.37 -2.77
substrates that match: 2 of 29
```

```
F1: I422, a b c 6.229 6.229 9.759, angles 90.0 90.0 90.0, from DFT, at this ordering's positions with shared sites taken as one
substrate  face        film plane  cells, film:substrate  area (Å²)  film's strains (%)
KCl        (0 0 1)     (0 0 1)                       1:2       38.8  +0.02 +0.02
LiF        (0 0 1)     (0 0 1)                       1:5       39.5  +0.95 +0.95
BaF2       (0 0 1)     (0 0 1)                       1:2       38.0  -1.01 -1.01
TiO2       (1 1 0)     (1 1 2)                       1:3       57.4  +0.51 -1.41
SiC        (0 0 0 1)   (1 0 3)                       1:8       65.5  +1.02 -1.30
AlN        (0 0 0 1)   (1 0 3)                       1:8       66.6  +1.93 -0.42
substrates that match: 18 of 29, the first 6 shown
```

```
S91: P4/mcc, a b c 6.186 6.186 9.889, angles 90.0 90.0 90.0, from DFT
substrate  face        film plane  cells, film:substrate  area (Å²)  film's strains (%)
BaF2       (0 0 1)     (0 0 1)                       1:2       38.0  -0.32 -0.32
KCl        (0 0 1)     (0 0 1)                       1:2       38.8  +0.72 +0.72
LiF        (0 0 1)     (0 0 1)                       1:5       39.5  +1.66 +1.66
CaF2       (0 0 1)     (0 0 1)                       2:5       73.2  -2.17 -2.17
NaCl       (0 0 1)     (0 0 1)                       2:5       77.0  +0.33 +0.33
SrTiO3     (0 0 1)     (0 0 1)                       2:5       75.9  -0.39 -0.39
substrates that match: 17 of 29, the first 6 shown
```

```
S122: I222, a b c 8.760 8.811 19.650, angles 90.0 90.0 90.0, from DFT
substrate  face        film plane  cells, film:substrate  area (Å²)  film's strains (%)
CaF2       (0 0 1)     (0 0 1)                       1:5       73.2  -2.31 -2.86
NaCl       (0 0 1)     (0 0 1)                       1:5       77.0  +0.19 -0.38
KCl        (0 0 1)     (0 0 1)                       1:4       77.6  +0.58 +0.01
BaF2       (0 0 1)     (0 0 1)                       1:4       76.0  -0.46 -1.03
SrTiO3     (0 0 1)     (0 0 1)                       1:5       75.9  -0.53 -1.10
MgO        (0 0 1)     (0 0 1)                       1:9       78.9  +1.38 +0.80
substrates that match: 12 of 29, the first 6 shown
```

```
S82: P1, a b c 6.640 10.922 10.927, angles 105.4 94.2 94.2, from DFT
substrate  face        film plane  cells, film:substrate  area (Å²)  film's strains (%)
Cu         (1 1 1)     (0 1 -1)                     1:16       87.8  +1.48 -0.76
TiO2       (1 1 0)     (1 0 0)                       1:6      114.8  +1.85 -2.06
SiC        (0 0 0 1)   (1 0 0)                      1:14      114.6  +2.30 -2.65
substrates that match: 3 of 29
```

```
S89: C2, a b c 13.236 17.431 6.620, angles 90.0 97.3 90.0, from DFT
substrate  face        film plane  cells, film:substrate  area (Å²)  film's strains (%)
Cu         (1 1 1)     (0 1 0)                      1:16       87.8  +1.31 -0.23
TiO2       (1 1 0)     (0 0 1)                       1:6      114.8  +1.58 -2.07
SiC        (0 0 0 1)   (0 0 1)                      1:14      114.6  +2.25 -2.87
substrates that match: 3 of 29
```

```
F3: P422, a b c 6.343 6.343 19.008, angles 90.0 90.0 90.0, from DFT, at this ordering's positions with shared sites taken as one
substrate  face        film plane  cells, film:substrate  area (Å²)  film's strains (%)
LiF        (0 0 1)     (0 0 1)                       1:5       39.5  -0.87 -0.87
KCl        (0 0 1)     (0 0 1)                       1:2       38.8  -1.78 -1.78
BaF2       (0 0 1)     (0 0 1)                       1:2       38.0  -2.80 -2.80
TiO2       (0 0 1)     (0 0 1)                       1:2       42.0  +2.17 +2.17
MgF2       (0 0 1)     (0 0 1)                       1:2       42.2  +2.45 +2.45
CdTe       (0 0 1)     (0 0 1)                       1:2       42.6  +2.84 +2.84
substrates that match: 12 of 29, the first 6 shown
```

```
S131: P-1, a b c 6.242 6.500 11.066, angles 85.8 75.3 61.3, from DFT
substrate  face        film plane  cells, film:substrate  area (Å²)  film's strains (%)
AlN        (0 0 0 1)   (0 1 0)                       1:8       66.6  +1.41 -1.63
SiC        (0 0 0 1)   (0 1 0)                       1:8       65.5  +0.51 -2.51
Cu         (1 1 1)     (1 0 1)                      1:13       71.4  +2.56 -2.90
substrates that match: 3 of 29
```

Those substrates' conventional cells, in Å, as relaxed in r²SCAN+rVV10:
```
LiF      Fm-3m     3.977 3.977 3.977
MgO      Fm-3m     4.187 4.187 4.187
KCl      Fm-3m     6.230 6.230 6.230
BaF2     Fm-3m     6.166 6.166 6.166
TiO2     P4_2/mnm  4.583 4.583 2.951
SiC      P6_3mc    3.074 3.074 10.063
AlN      P6_3mc    3.101 3.101 4.969
CaF2     Fm-3m     5.413 5.413 5.413
NaCl     Fm-3m     5.551 5.551 5.551
SrTiO3   Pm-3m     3.897 3.897 3.897
Cu       Fm-3m     3.561 3.561 3.561
MgF2     P4_2/mnm  4.595 4.595 3.030
CdTe     F-43m     6.523 6.523 6.523
```
